# Inelastic neutron scattering: Zn3Ga8Co, polymorph F2

Zn3Ga8Co is treated as an alloy, with no charges.

The phonons here are calculated in the learned interatomic potential that was used for the structure search.

A neutron that creates a phonon loses that phonon's energy, so the scattering at each momentum transfer Q maps the spectrum. For one mode of angular frequency ω and eigenvector e, the strength is |Σ b·exp(−Q·U·Q/2)·(Q·e)/√m|²·(n + 1)·ħ/(2ω). Σ runs over the primitive cell's N atoms, b is the natural element's coherent scattering length in pymatgen's table, U the atom's mean square displacement, m its mass and n the mode's occupation. The dynamical matrix is taken at Q with the atoms' positions in its phases, so e already holds the phase factor through which the atoms interfere. S(Q, E) is the sum of the strengths in an energy bin, averaged over the directions of Q, and divided by N and by the bin's width. Modes under 0.1 THz are left out.

Polymorph F2 is an ensemble of orderings. This covers ordering F2-183 (P1, 48 atoms) and ordering F2-567 (P1, 48 atoms), which stand for 85% and 12% of its weight at 300 K, each for itself and for any uncalculated orderings that are assigned to it.

## Ordering F2-183

The phonons are the learned potential's, from a supercell of 2544 atoms. In each of 40 shells of Q, 0.25 1/Å thick, 100 vectors were drawn at random. The table gives S(Q, E) in thousandths of fm² per meV and atom, averaged over ranges of Q in 1/Å. Empty rows are skipped. Below the optical modes the scattering comes from few of the vectors, and is the least sure. Warming fills the low modes, but its thermal factor also weakens every one-phonon line, so the warm spectrum can lie under the cold one at high energies.

| Energy (meV) | 20 K, Q 0 to 2 | 20 K, Q 2 to 4 | 20 K, Q 4 to 6 | 20 K, Q 6 to 8 | 20 K, Q 8 to 10 | 300 K, Q 2 to 10 |
| --- | --- | --- | --- | --- | --- | --- |
| 0.0 to 1.0 | 0.0 | 1.6 | 4.8 | 10.8 | 3.9 | 31.6 |
| 1.0 to 1.9 | 0.2 | 10.5 | 17.2 | 39.7 | 94.4 | 162.7 |
| 1.9 to 2.9 | 1.0 | 58.1 | 140.5 | 247.8 | 360.4 | 644.9 |
| 2.9 to 3.8 | 1.6 | 74.9 | 199.0 | 325.2 | 437.2 | 701.5 |
| 3.8 to 4.8 | 2.0 | 89.0 | 224.0 | 395.8 | 545.4 | 736.1 |
| 4.8 to 5.7 | 1.9 | 87.5 | 233.5 | 395.5 | 579.2 | 691.1 |
| 5.7 to 6.7 | 2.6 | 93.6 | 244.6 | 409.8 | 614.6 | 656.5 |
| 6.7 to 7.7 | 3.2 | 91.4 | 220.4 | 395.3 | 567.7 | 554.6 |
| 7.7 to 8.6 | 3.2 | 69.8 | 178.1 | 305.6 | 462.7 | 400.3 |
| 8.6 to 9.6 | 4.4 | 73.9 | 184.4 | 329.0 | 479.6 | 385.2 |
| 9.6 to 10.5 | 4.3 | 58.5 | 148.4 | 264.0 | 386.9 | 293.3 |
| 10.5 to 11.5 | 4.2 | 45.4 | 119.2 | 201.9 | 302.0 | 212.3 |
| 11.5 to 12.4 | 3.4 | 38.8 | 99.4 | 178.5 | 267.3 | 174.6 |
| 12.4 to 13.4 | 4.0 | 40.3 | 98.4 | 193.6 | 273.0 | 172.0 |
| 13.4 to 14.4 | 4.4 | 35.9 | 91.3 | 170.5 | 249.9 | 147.9 |
| 14.4 to 15.3 | 4.1 | 35.0 | 90.9 | 148.7 | 239.8 | 134.2 |
| 15.3 to 16.3 | 5.1 | 36.2 | 91.8 | 165.8 | 246.8 | 138.0 |
| 16.3 to 17.2 | 4.8 | 30.9 | 81.6 | 141.8 | 218.1 | 119.4 |
| 17.2 to 18.2 | 3.9 | 23.7 | 61.5 | 109.1 | 158.7 | 86.0 |
| 18.2 to 19.1 | 4.3 | 23.9 | 58.9 | 107.0 | 170.0 | 84.0 |
| 19.1 to 20.1 | 4.8 | 24.2 | 60.0 | 109.7 | 164.9 | 80.7 |
| 20.1 to 21.1 | 5.2 | 23.9 | 60.0 | 115.7 | 171.9 | 79.5 |
| 21.1 to 22.0 | 6.1 | 22.8 | 60.2 | 111.4 | 173.6 | 73.8 |
| 22.0 to 23.0 | 5.2 | 18.6 | 48.9 | 91.8 | 147.1 | 58.0 |
| 23.0 to 23.9 | 3.9 | 14.9 | 36.2 | 74.2 | 114.0 | 44.2 |
| 23.9 to 24.9 | 3.1 | 11.0 | 30.3 | 56.5 | 89.6 | 34.1 |
| 24.9 to 25.8 | 2.1 | 7.5 | 20.4 | 37.9 | 60.6 | 25.0 |
| 25.8 to 26.8 | 2.9 | 10.3 | 28.8 | 56.8 | 86.3 | 35.1 |
| 26.8 to 27.8 | 3.0 | 10.2 | 27.0 | 52.2 | 82.5 | 32.2 |
| 27.8 to 28.7 | 0.8 | 3.1 | 6.9 | 14.2 | 24.2 | 9.8 |
| 28.7 to 29.7 | 0.8 | 2.9 | 7.9 | 16.6 | 25.6 | 11.1 |
| 29.7 to 30.6 | 0.8 | 2.6 | 8.0 | 17.2 | 25.7 | 11.1 |
| 30.6 to 31.6 | 1.1 | 3.7 | 10.5 | 20.2 | 32.1 | 14.0 |
| 31.6 to 32.5 | 1.2 | 2.8 | 9.4 | 19.7 | 27.2 | 12.1 |
| 32.5 to 33.5 | 1.4 | 3.4 | 11.8 | 23.0 | 34.4 | 14.7 |
| 33.5 to 34.5 | 0.9 | 2.5 | 8.8 | 16.1 | 27.7 | 10.3 |
| 34.5 to 35.4 | 0.7 | 2.0 | 6.5 | 12.3 | 18.2 | 7.9 |
| 35.4 to 36.4 | 0.5 | 1.3 | 4.2 | 8.3 | 11.9 | 5.2 |
| 36.4 to 37.3 | 0.5 | 1.2 | 4.1 | 7.7 | 11.9 | 5.1 |

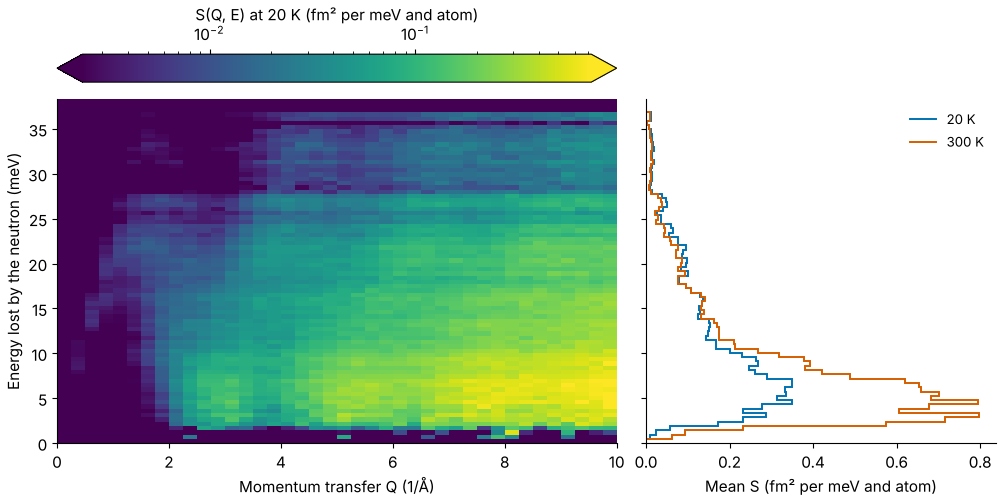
The coherent one-phonon scattering by a powder of ordering F2-183 at 20 K (left, on a logarithmic scale), and its mean over Q from 2 to 10 1/Å at two temperatures (right). The speckle comes from sampling 100 vectors in each shell of Q.

These are the peaks of the mean spectrum at 20 K. A peak is a bin, 0.48 meV wide, that stands over three combined standard errors above the dip between it and any higher one. The search starts after the first bin that lies wholly above 0.1 THz, and at most the ten highest are listed.

| Energy (meV) | THz | S (fm² per meV and atom) | Standard error of S over ten batches of directions |
| --- | --- | --- | --- |
| 3.1 | 0.75 | 0.2871 | ±0.0096 |
| 4.5 | 1.10 | 0.3493 | ±0.0041 |
| 6.9 | 1.68 | 0.3489 | ±0.0050 |
| 8.9 | 2.14 | 0.2692 | ±0.0035 |
| 16.0 | 3.88 | 0.1370 | ±0.0016 |
| 18.9 | 4.57 | 0.1000 | ±0.0016 |
| 20.3 | 4.92 | 0.0993 | ±0.0016 |
| 21.8 | 5.27 | 0.0951 | ±0.0013 |
| 23.7 | 5.73 | 0.0638 | ±0.0010 |
| 26.6 | 6.42 | 0.0507 | ±0.0009 |

## Ordering F2-567

The phonons are the learned potential's, from a supercell of 2544 atoms. In each of 40 shells of Q, 0.25 1/Å thick, 100 vectors were drawn at random. The table gives S(Q, E) in thousandths of fm² per meV and atom, averaged over ranges of Q in 1/Å. Empty rows are skipped. Below the optical modes the scattering comes from few of the vectors, and is the least sure. Warming fills the low modes, but its thermal factor also weakens every one-phonon line, so the warm spectrum can lie under the cold one at high energies.

| Energy (meV) | 20 K, Q 0 to 2 | 20 K, Q 2 to 4 | 20 K, Q 4 to 6 | 20 K, Q 6 to 8 | 20 K, Q 8 to 10 | 300 K, Q 2 to 10 |
| --- | --- | --- | --- | --- | --- | --- |
| 0.0 to 0.9 | 0.0 | 1.6 | 0.2 | 9.2 | 10.0 | 28.6 |
| 0.9 to 1.9 | 0.3 | 16.4 | 30.3 | 77.6 | 187.6 | 311.3 |
| 1.9 to 2.8 | 1.0 | 70.9 | 166.8 | 270.6 | 431.2 | 740.9 |
| 2.8 to 3.8 | 1.7 | 81.3 | 205.3 | 333.1 | 432.2 | 709.1 |
| 3.8 to 4.7 | 2.2 | 94.4 | 245.3 | 427.6 | 593.2 | 779.7 |
| 4.7 to 5.7 | 2.0 | 85.0 | 229.3 | 394.0 | 558.4 | 650.0 |
| 5.7 to 6.6 | 2.8 | 94.1 | 246.6 | 411.6 | 611.1 | 625.1 |
| 6.6 to 7.6 | 3.6 | 96.4 | 229.4 | 405.2 | 604.7 | 556.5 |
| 7.6 to 8.5 | 3.3 | 70.7 | 176.3 | 303.4 | 460.7 | 382.1 |
| 8.5 to 9.5 | 3.9 | 65.2 | 166.6 | 299.7 | 435.0 | 339.9 |
| 9.5 to 10.4 | 4.4 | 59.5 | 151.3 | 265.0 | 389.9 | 286.2 |
| 10.4 to 11.4 | 3.9 | 41.5 | 111.3 | 188.1 | 281.8 | 189.3 |
| 11.4 to 12.3 | 4.0 | 44.5 | 108.3 | 196.1 | 291.1 | 186.3 |
| 12.3 to 13.3 | 4.3 | 42.9 | 108.1 | 205.8 | 292.3 | 177.7 |
| 13.3 to 14.2 | 4.4 | 37.9 | 93.6 | 169.2 | 259.4 | 146.6 |
| 14.2 to 15.2 | 4.1 | 33.6 | 85.8 | 148.3 | 229.1 | 125.3 |
| 15.2 to 16.1 | 5.1 | 34.4 | 90.1 | 162.3 | 234.0 | 127.5 |
| 16.1 to 17.1 | 4.9 | 33.9 | 87.7 | 155.8 | 233.2 | 124.5 |
| 17.1 to 18.0 | 3.4 | 20.7 | 53.8 | 96.9 | 144.7 | 73.9 |
| 18.0 to 19.0 | 4.2 | 21.8 | 54.3 | 95.1 | 154.2 | 72.5 |
| 19.0 to 19.9 | 4.9 | 26.0 | 64.2 | 121.9 | 181.1 | 84.5 |
| 19.9 to 20.9 | 5.4 | 24.9 | 62.8 | 119.7 | 175.0 | 79.0 |
| 20.9 to 21.8 | 5.3 | 21.8 | 56.7 | 105.0 | 160.8 | 68.1 |
| 21.8 to 22.7 | 4.7 | 17.8 | 45.1 | 86.4 | 133.9 | 53.1 |
| 22.7 to 23.7 | 4.1 | 15.2 | 39.0 | 72.3 | 113.6 | 44.1 |
| 23.7 to 24.6 | 4.3 | 14.9 | 38.7 | 74.9 | 119.9 | 44.1 |
| 24.6 to 25.6 | 2.1 | 7.7 | 21.6 | 39.4 | 64.6 | 24.6 |
| 25.6 to 26.5 | 2.0 | 7.2 | 20.1 | 37.8 | 60.5 | 23.5 |
| 26.5 to 27.5 | 3.4 | 11.8 | 31.7 | 64.9 | 98.9 | 38.0 |
| 27.5 to 28.4 | 1.3 | 5.4 | 12.6 | 24.8 | 39.0 | 15.1 |
| 28.4 to 29.4 | 0.6 | 2.4 | 6.5 | 13.0 | 21.2 | 8.6 |
| 29.4 to 30.3 | 0.7 | 2.4 | 7.6 | 12.8 | 21.0 | 9.0 |
| 30.3 to 31.3 | 1.1 | 3.5 | 10.3 | 21.2 | 32.4 | 14.0 |
| 31.3 to 32.2 | 0.7 | 2.6 | 7.6 | 15.8 | 21.8 | 9.6 |
| 32.2 to 33.2 | 1.5 | 3.6 | 12.0 | 23.8 | 35.5 | 14.5 |
| 33.2 to 34.1 | 0.9 | 2.3 | 7.9 | 16.2 | 24.2 | 9.6 |
| 34.1 to 35.1 | 1.1 | 3.0 | 10.4 | 19.0 | 30.1 | 11.8 |
| 35.1 to 36.0 | 1.1 | 2.8 | 9.7 | 18.4 | 26.8 | 11.3 |
| 36.0 to 37.0 | 0.6 | 1.5 | 4.8 | 9.4 | 14.2 | 5.7 |

These are the peaks of the mean spectrum at 20 K. A peak is a bin, 0.47 meV wide, that stands over three combined standard errors above the dip between it and any higher one. The search starts after the first bin that lies wholly above 0.1 THz, and at most the ten highest are listed.

| Energy (meV) | THz | S (fm² per meV and atom) | Standard error of S over ten batches of directions |
| --- | --- | --- | --- |
| 4.5 | 1.09 | 0.3560 | ±0.0083 |
| 6.4 | 1.55 | 0.3686 | ±0.0050 |
| 12.1 | 2.92 | 0.1710 | ±0.0032 |
| 16.4 | 3.95 | 0.1340 | ±0.0018 |
| 20.1 | 4.87 | 0.0999 | ±0.0017 |
| 23.9 | 5.79 | 0.0738 | ±0.0014 |
| 27.3 | 6.59 | 0.0558 | ±0.0012 |
| 31.0 | 7.51 | 0.0196 | ±0.0005 |
| 32.9 | 7.96 | 0.0199 | ±0.0004 |
| 34.8 | 8.42 | 0.0214 | ±0.0006 |

## Limits

As a test, six supercells were drawn from the harmonic phonons' own distribution of displacements, with zero-point motion. This is the rms force that the harmonic constants miss in them, as a share of the whole, at the first of 100, 300 and 600 K where it passes 40%. The test's supercell is smaller than the phonons', and has harmonic constants of its own. A large share need not shift an element's mean frequency much.

| T (K) | All atoms of ordering F2-183 | Co | Zn | Ga |
| --- | --- | --- | --- | --- |
| 300 | 37% | 25% | 42% | 39% |
| 600 | 57% | 34% | 66% | 56% |

| T (K) | All atoms of ordering F2-567 | Co | Ga | Zn |
| --- | --- | --- | --- | --- |
| 300 | 37% | 27% | 37% | 44% |
| 600 | 54% | 34% | 54% | 62% |

The bars cover the sampling alone. Incoherent scattering, absorption, scattering by several phonons and the modes' widths are left out, as is which Q and E an instrument can reach. In ordering F2-183 57% of the rms force at 600 K isn't harmonic, so its values at that temperature and above are rough. For Zn in ordering F2-183 42% of the rms force isn't harmonic at 300 K, so that element's motion is rough from there. In ordering F2-567 54% of the rms force at 600 K isn't harmonic, so its values at that temperature and above are rough. For Zn in ordering F2-567 44% of the rms force isn't harmonic at 300 K, so that element's motion is rough from there.
